# Thermoelectric transport: Zn3BP3O12, polymorph S1

The bands are VASP's, in r²SCAN, with a Hubbard U where the polymorph has one.

The nominal charges in Zn3BP3O12 are Zn +2, B +3, P +5 and O -2.

## Thermoelectric transport in Zn3BP3O12 (S1)

The values are those of state S1, which stands for the polymorph. The bands, and any rates of scattering, are those of the calculation of the carriers.

### From the bands alone

The Seebeck coefficient S is the mean entropy that a carrier takes with it, over its charge. It depends on how the time between collisions changes with energy, and not on its size, so with few carriers, all of one kind, the bands nearly settle it. Rigid bands are filled to each doping. Two simple models show how much it hangs on the scattering: one time for all carriers, and a rate in proportion to the density of states, as sound waves give. σ/τ is the conductivity for each second of that one time. A mean S is tr(σS)/tr σ, in which each direction counts by its conductivity, so off-diagonal terms can put it outside the three entries shown. The second model's rate can turn the sign of S, which is that model's doing and no prediction. Where heat excites about as many carriers as the doping gives, electrons and holes cancel in S, which then hangs on the gap and on the ratio of their times.

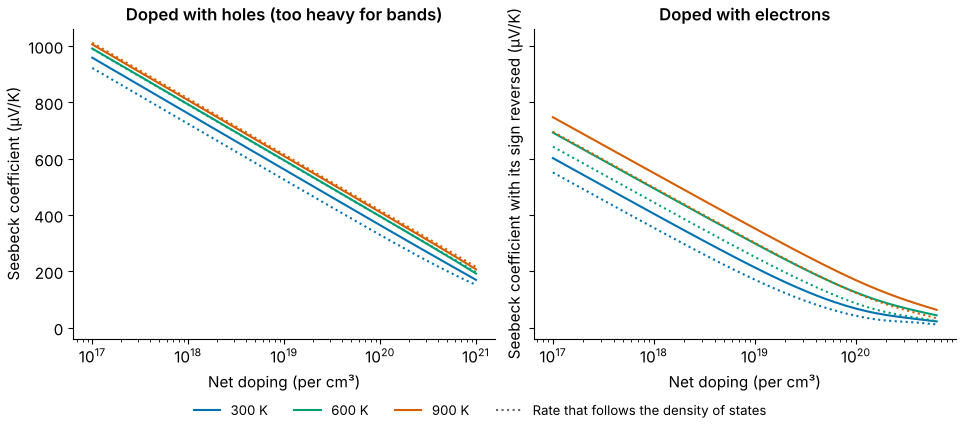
The Seebeck coefficient of Zn3BP3O12 (S1) from its bands alone, for grains side by side. Solid lines give every carrier the same time between collisions, and dotted ones a rate of scattering in proportion to the density of states. Where the carriers are too heavy for bands, the values are only formal.

With holes, which are too heavy for band transport, so that these are formal values, BoltzTraP2's sums give the following, with S in μV/K:

| T (K) | Net doping per cm³ | Fermi level into the band (eV) | S xx | S yy | S zz | Mean S | Mean S in the second model | σ/τ (S/(m s)) |
| --- | --- | --- | --- | --- | --- | --- | --- | --- |
| 300 | 10¹⁷ | −0.234 | +971 | +938 | +906 | +959 | +922 | 3.33×10¹⁴ |
| 300 | 3×10¹⁷ | −0.206 | +877 | +843 | +812 | +864 | +828 | 1.00×10¹⁵ |
| 300 | 10¹⁸ | −0.175 | +773 | +739 | +708 | +761 | +724 | 3.33×10¹⁵ |
| 300 | 3×10¹⁸ | −0.146 | +678 | +645 | +613 | +666 | +629 | 1.00×10¹⁶ |
| 300 | 10¹⁹ | −0.115 | +575 | +541 | +509 | +562 | +526 | 3.33×10¹⁶ |
| 300 | 3×10¹⁹ | −0.087 | +480 | +447 | +415 | +468 | +432 | 9.96×10¹⁶ |
| 300 | 10²⁰ | −0.055 | +376 | +344 | +311 | +364 | +330 | 3.29×10¹⁷ |
| 300 | 3×10²⁰ | −0.024 | +283 | +251 | +217 | +271 | +240 | 9.63×10¹⁷ |
| 300 | 10²¹ | +0.013 | +180 | +153 | +114 | +170 | +152 | 2.97×10¹⁸ |
| 600 | 10¹⁷ | −0.517 | +994 | +997 | +966 | +992 | +991 | 2.24×10¹⁴ |
| 600 | 3×10¹⁷ | −0.461 | +900 | +902 | +872 | +897 | +896 | 6.73×10¹⁴ |
| 600 | 10¹⁸ | −0.398 | +796 | +798 | +768 | +793 | +792 | 2.24×10¹⁵ |
| 600 | 3×10¹⁸ | −0.342 | +701 | +704 | +673 | +698 | +697 | 6.72×10¹⁵ |
| 600 | 10¹⁹ | −0.279 | +597 | +600 | +569 | +595 | +594 | 2.24×10¹⁶ |
| 600 | 3×10¹⁹ | −0.222 | +503 | +505 | +475 | +500 | +499 | 6.71×10¹⁶ |
| 600 | 10²⁰ | −0.159 | +398 | +401 | +371 | +396 | +395 | 2.22×10¹⁷ |
| 600 | 3×10²⁰ | −0.101 | +302 | +307 | +276 | +300 | +301 | 6.56×10¹⁷ |
| 600 | 10²¹ | −0.032 | +194 | +203 | +173 | +193 | +198 | 2.05×10¹⁸ |
| 900 | 10¹⁷ | −0.812 | +1003 | +1031 | +1010 | +1006 | +1012 | 1.62×10¹⁴ |
| 900 | 3×10¹⁷ | −0.727 | +909 | +937 | +915 | +912 | +917 | 4.85×10¹⁴ |
| 900 | 10¹⁸ | −0.634 | +805 | +833 | +811 | +808 | +814 | 1.62×10¹⁵ |
| 900 | 3×10¹⁸ | −0.549 | +710 | +738 | +717 | +713 | +719 | 4.84×10¹⁵ |
| 900 | 10¹⁹ | −0.455 | +607 | +634 | +613 | +609 | +615 | 1.61×10¹⁶ |
| 900 | 3×10¹⁹ | −0.370 | +512 | +540 | +518 | +515 | +521 | 4.83×10¹⁶ |
| 900 | 10²⁰ | −0.276 | +408 | +436 | +415 | +411 | +417 | 1.60×10¹⁷ |
| 900 | 3×10²⁰ | −0.189 | +312 | +341 | +321 | +315 | +322 | 4.73×10¹⁷ |
| 900 | 10²¹ | −0.088 | +203 | +238 | +219 | +208 | +216 | 1.48×10¹⁸ |

With four different tenths of the k-points left out of the fit, the mean S at 300 K and 10¹⁹ holes per cm³ is +562.7, +563.7, +562.3 and +562.6.

With electrons, BoltzTraP2's sums give the following, with S in μV/K:

| T (K) | Net doping per cm³ | Fermi level into the band (eV) | S xx | S yy | S zz | Mean S | Mean S in the second model | σ/τ (S/(m s)) |
| --- | --- | --- | --- | --- | --- | --- | --- | --- |
| 300 | 10¹⁷ | −0.116 | −602 | −602 | −603 | −602 | −552 | 5.52×10¹⁵ |
| 300 | 3×10¹⁷ | −0.087 | −508 | −508 | −508 | −508 | −457 | 1.66×10¹⁶ |
| 300 | 10¹⁸ | −0.056 | −405 | −405 | −405 | −405 | −355 | 5.52×10¹⁶ |
| 300 | 3×10¹⁸ | −0.025 | −312 | −312 | −312 | −312 | −264 | 1.65×10¹⁷ |
| 300 | 10¹⁹ | +0.013 | −214 | −214 | −214 | −214 | −171 | 5.49×10¹⁷ |
| 300 | 3×10¹⁹ | +0.060 | −134 | −134 | −134 | −134 | −99 | 1.63×10¹⁸ |
| 300 | 10²⁰ | +0.149 | −69 | −69 | −67 | −68 | −43 | 5.24×10¹⁸ |
| 300 | 3×10²⁰ | +0.302 | −36 | −36 | −39 | −37 | −21 | 1.46×10¹⁹ |
| 600 | 10¹⁷ | −0.287 | −693 | −694 | −693 | −693 | −643 | 5.35×10¹⁵ |
| 600 | 3×10¹⁷ | −0.230 | −598 | −599 | −598 | −599 | −549 | 1.60×10¹⁶ |
| 600 | 10¹⁸ | −0.168 | −495 | −496 | −495 | −495 | −445 | 5.34×10¹⁶ |
| 600 | 3×10¹⁸ | −0.109 | −401 | −401 | −400 | −401 | −352 | 1.60×10¹⁷ |
| 600 | 10¹⁹ | −0.042 | −299 | −300 | −299 | −299 | −251 | 5.32×10¹⁷ |
| 600 | 3×10¹⁹ | +0.028 | −211 | −211 | −210 | −211 | −166 | 1.58×10¹⁸ |
| 600 | 10²⁰ | +0.133 | −125 | −126 | −125 | −126 | −87 | 5.13×10¹⁸ |
| 600 | 3×10²⁰ | +0.295 | −69 | −68 | −75 | −71 | −43 | 1.45×10¹⁹ |
| 900 | 10¹⁷ | −0.480 | −747 | −748 | −749 | −748 | −696 | 5.18×10¹⁵ |
| 900 | 3×10¹⁷ | −0.395 | −652 | −653 | −654 | −653 | −601 | 1.55×10¹⁶ |
| 900 | 10¹⁸ | −0.301 | −549 | −549 | −550 | −549 | −498 | 5.18×10¹⁶ |
| 900 | 3×10¹⁸ | −0.215 | −454 | −455 | −456 | −455 | −404 | 1.55×10¹⁷ |
| 900 | 10¹⁹ | −0.118 | −352 | −353 | −354 | −353 | −302 | 5.16×10¹⁷ |
| 900 | 3×10¹⁹ | −0.022 | −261 | −261 | −263 | −261 | −212 | 1.54×10¹⁸ |
| 900 | 10²⁰ | +0.107 | −168 | −168 | −171 | −169 | −124 | 5.01×10¹⁸ |
| 900 | 3×10²⁰ | +0.282 | −98 | −98 | −106 | −101 | −64 | 1.44×10¹⁹ |

With four different tenths of the k-points left out of the fit, the mean S at 300 K and 10¹⁹ electrons per cm³ is −213.7, −213.9, −213.8 and −213.8.

### With calculated scattering

The power factor S²σ needs the time between collisions, which the calculation of the mobility gave state by state. The figure of merit is zT = S²σT/(κₑ + κₗ), where κₑ is the heat that the carriers conduct and κₗ the lattice's. The means are for grains side by side, which is the most that a polycrystal can conduct. In their Seebeck coefficient each direction counts by its conductivity, whereas AMSET's printout, shown with the mobility, has the plain mean. By convention here, the highest power factor is sought only where the Seebeck coefficient is at least 100 μV/K in size, and the highest zT at any doping. L = κₑ/σT is the Lorenz number, which tends to π²k²/3e² in a metal. The lattice's conductivity is the polymorph's mean from its phonons in the learned potential, with that calculation's limits, which grow when it is hot: 1.8 W/(m K) at 300 K, 1.4 W/(m K) at 600 K and 1.3 W/(m K) at 900 K.

With electrons at 300 K, the tensors that AMSET returned give:

| Electrons per cm³ | σ (S/cm) | S (μV/K) | S²σ (μW/(cm K²)) | κₑ (W/(m K)) | L (10⁻⁸ V²/K²) | zT |
| --- | --- | --- | --- | --- | --- | --- |
| 3×10¹⁷ | 0.862 | −456 | 0.179 | 3.53×10⁻⁴ | 1.37 | 0.0030 |
| 10¹⁸ | 2.70 | −357 | 0.343 | 0.00115 | 1.42 | 0.0058 |
| 3×10¹⁸ | 7.41 | −269 | 0.534 | 0.00336 | 1.51 | 0.0090 |
| 10¹⁹ | 21.4 | −180 | 0.696 | 0.0108 | 1.68 | 0.012 |
| 3×10¹⁹ | 55.1 | −117 | 0.753 | 0.0306 | 1.85 | 0.012 |
| 10²⁰ | 164 | −65 | 0.686 | 0.0970 | 1.97 | 0.011 |

The power factor peaks, between those rows, at 0.756 μW/(cm K²), with 3.6×10¹⁹ electrons per cm³ and S = −108 μV/K. The coarser mesh gives 0.768. The figure of merit peaks, between those rows, at 0.0125, with 3.3×10¹⁹ electrons per cm³ and S = −112 μV/K. The coarser mesh gives 0.0127. The best row has zT = 7.53×10⁻⁵ W/(m K²) × 300 K / (0.0306 + 1.78) W/(m K) = 0.012.

With electrons at 600 K, the tensors that AMSET returned give:

| Electrons per cm³ | σ (S/cm) | S (μV/K) | S²σ (μW/(cm K²)) | κₑ (W/(m K)) | L (10⁻⁸ V²/K²) | zT |
| --- | --- | --- | --- | --- | --- | --- |
| 3×10¹⁷ | 0.314 | −572 | 0.103 | 3.48×10⁻⁴ | 1.85 | 0.0044 |
| 10¹⁸ | 1.03 | −470 | 0.228 | 0.00115 | 1.85 | 0.0096 |
| 3×10¹⁸ | 3.01 | −379 | 0.432 | 0.00338 | 1.87 | 0.018 |
| 10¹⁹ | 9.55 | −282 | 0.760 | 0.0110 | 1.91 | 0.032 |
| 3×10¹⁹ | 26.8 | −201 | 1.08 | 0.0318 | 1.98 | 0.045 |
| 10²⁰ | 82.4 | −125 | 1.28 | 0.102 | 2.07 | 0.051 |
| 3×10²⁰ | 232 | −74 | 1.27 | 0.300 | 2.16 | 0.044 |

The power factor is highest at an end of the range that counts, where it is 1.31 μW/(cm K²), with 1.6×10²⁰ electrons per cm³ and S = −101 μV/K. The coarser mesh gives 1.32. The figure of merit peaks, between those rows, at 0.0506, with 1.1×10²⁰ electrons per cm³ and S = −121 μV/K. The coarser mesh gives 0.0511. The best row has zT = 1.28×10⁻⁴ W/(m K²) × 600 K / (0.102 + 1.42) W/(m K) = 0.051.

With electrons at 900 K, the tensors that AMSET returned give:

| Electrons per cm³ | σ (S/cm) | S (μV/K) | S²σ (μW/(cm K²)) | κₑ (W/(m K)) | L (10⁻⁸ V²/K²) | zT |
| --- | --- | --- | --- | --- | --- | --- |
| 3×10¹⁷ | 0.194 | −639 | 0.0790 | 3.33×10⁻⁴ | 1.91 | 0.0053 |
| 10¹⁸ | 0.640 | −536 | 0.184 | 0.00110 | 1.91 | 0.012 |
| 3×10¹⁸ | 1.90 | −443 | 0.372 | 0.00327 | 1.92 | 0.025 |
| 10¹⁹ | 6.16 | −343 | 0.726 | 0.0107 | 1.93 | 0.048 |
| 3×10¹⁹ | 17.8 | −256 | 1.16 | 0.0314 | 1.96 | 0.076 |
| 10²⁰ | 55.8 | −169 | 1.60 | 0.101 | 2.01 | 0.099 |
| 3×10²⁰ | 158 | −103 | 1.68 | 0.289 | 2.04 | 0.092 |

The power factor peaks, between those rows, at 1.71 μW/(cm K²), with 2.1×10²⁰ electrons per cm³ and S = −123 μV/K. The coarser mesh gives 1.72. The figure of merit peaks, between those rows, at 0.101, with 1.5×10²⁰ electrons per cm³ and S = −143 μV/K. The coarser mesh gives 0.102. The best row has zT = 1.60×10⁻⁴ W/(m K²) × 900 K / (0.101 + 1.35) W/(m K) = 0.099.

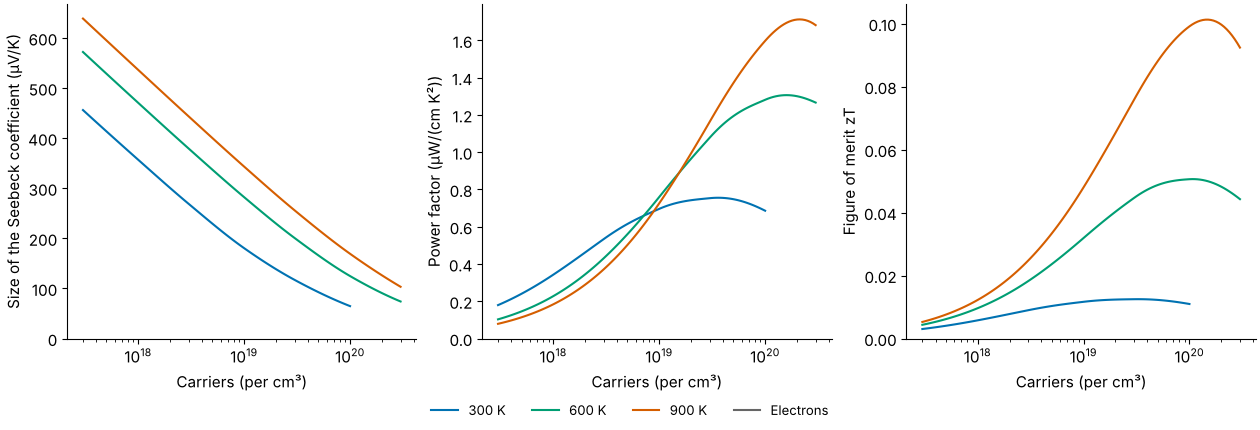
The Seebeck coefficient, power factor and figure of merit of Zn3BP3O12 (S1) against doping, for grains side by side, with calculated scattering rates. Each curve ends at 10²¹ per cm³, or sooner where the Fermi level lies too deep in the band for these sums.

### Limits

The error bar on a Seebeck coefficient from the bands alone is its largest change when a tenth of the k-points is left out of the fit. An error bar on a value with calculated scattering is its change on a coarser mesh. That covers the sampling alone, and not the functional or the model. The electrons' coupling to polar phonons is α = 2.9, and AMSET's rates are only of the first order in it, so their mobility from the Boltzmann equation is rough. No power factor is given for holes. The holes' conductivity mass is over 3 electron masses, so they would go only about an atomic spacing between collisions, and band transport doesn't describe them. The holes are so heavy that they may hop, and the Seebeck coefficient of a band then doesn't apply. The error bar on zT also has that of the lattice's conductivity, 60% at 300 K and taken as the same share when hot, added in quadrature. A power factor is only as good as the mobility, whose limits it shares, and so is zT. The bands are taken as rigid, and as they are at 0 K. Whether the crystal can be doped so far, or survives these temperatures, isn't decided here.
